# Absorption with the atoms in motion: Sr3Sn2Mo7O28, polymorph F1

The nominal charges in Sr3Sn2Mo7O28 are Sr +2, Sn +4, Mo +6 and O -2.

## Absorption with the atoms in motion, of Sr3Sn2Mo7O28 in polymorph F1

Structure: F1-1 (P1), 40 atoms, which stands for 83% of the polymorph's weight at 300 K; these results are for that ordering alone

Displacing a supercell's atoms lets light drive transitions that the static crystal forbids, by momentum or by symmetry, and it shifts and smears the allowed ones. So the independent-particle spectrum of the main supercell of 120 atoms, from the calculation of the gap against temperature, is compared at rest and as displaced for 300 K. Each is VASP's, in r²SCAN+rVV10 at the held density, on a 2×2×2 mesh of 4 distinct wave vectors, with Gaussians of 0.1 eV. It is used up to 6.84 eV, within which the empty bands cover every transition. The density comes from one wave vector and the mesh need not have the crystal's symmetry, so directions that should be alike can differ a little.

### At rest

The least gap on the mesh is 2.8417 eV. VASP printed these diagonal components:

```
  frequency dependent IMAGINARY DIELECTRIC FUNCTION (independent particle, no local field effects) density-density
     E(ev)      X         Y         Z
    2.000000    0.000000    0.000000    0.000000
    2.100000    0.000000    0.000000    0.000000
    2.200000    0.000000    0.000000    0.000000
    2.300000    0.000000    0.000000    0.000000
    2.400000    0.000000    0.000000    0.000000
    2.500000    0.000000    0.000000    0.000000
    2.600000    0.000015    0.000005    0.000026
    2.700000    0.001911    0.000615    0.003571
    2.800000    0.036553    0.011517    0.073839
    2.900000    0.123110    0.044737    0.248663
    3.000000    0.123126    0.091703    0.207917
    3.100000    0.188699    0.271262    0.201708
    3.200000    0.494223    0.702133    0.466923
    3.300000    0.828084    1.179280    0.717258
    3.400000    1.197696    1.521001    0.952807
    3.500000    1.811850    1.873426    1.390897
    3.600000    2.340814    2.355256    2.101376
    3.700000    3.109745    3.099219    2.701058
    3.800000    3.951244    3.754499    3.125029
    3.900000    4.856139    4.135109    3.602476
    4.000000    5.186580    4.593199    4.040546
    4.100000    5.731978    5.456711    4.535498
    4.200000    6.499190    6.616762    4.791122
    4.300000    6.842829    6.862574    5.076621
    4.400000    6.976971    6.766565    6.076596
    4.500000    6.811069    6.801681    6.639065
    4.600000    6.831000    7.646034    6.462175
    4.700000    7.524301    8.283832    6.476732
    4.800000    7.748058    8.123002    6.221674
    4.900000    7.492982    8.026594    6.187792
    5.000000    7.302346    8.155636    6.512868
    5.100000    7.220694    7.876617    6.688224
    5.200000    7.184253    7.377887    6.371679
    5.300000    6.832556    7.322831    5.649429
    5.400000    6.482529    7.419005    5.445534
    5.500000    5.813081    6.481556    5.279199
    5.600000    5.026652    5.523926    5.117628
    5.700000    4.493274    5.151000    4.812635
    5.800000    4.082403    4.737639    4.353304
    5.900000    3.701841    4.515093    3.764968
    6.000000    3.391599    4.434099    3.570777
    6.100000    3.322139    4.220145    3.378624
    6.200000    3.389483    4.002764    3.271583
    6.300000    3.211535    3.618829    3.237690
    6.400000    3.025868    3.337118    3.147816
    6.500000    3.088659    3.309936    3.266977
    6.600000    3.192651    3.267969    3.238176
    6.700000    3.200532    3.153994    3.140754
    6.800000    3.114874    3.081659    3.317168
```

### At 300 K, pattern 1, forward

The least gap on the mesh is 2.3924 eV. VASP printed these diagonal components:

```
  frequency dependent IMAGINARY DIELECTRIC FUNCTION (independent particle, no local field effects) density-density
     E(ev)      X         Y         Z
    2.000000    0.000000    0.000000    0.000000
    2.100000    0.000003    0.000000    0.000002
    2.200000    0.000420    0.000062    0.000243
    2.300000    0.009443    0.001554    0.005173
    2.400000    0.049588    0.009258    0.024912
    2.500000    0.092011    0.025534    0.060730
    2.600000    0.079920    0.048614    0.142814
    2.700000    0.123429    0.145432    0.277367
    2.800000    0.207648    0.375329    0.491649
    2.900000    0.400842    0.515813    0.822094
    3.000000    0.563482    0.558998    1.083134
    3.100000    0.750056    0.694799    1.129404
    3.200000    1.133912    0.937155    1.124076
    3.300000    1.609473    1.178379    1.333748
    3.400000    2.043511    1.609251    1.730063
    3.500000    2.444706    2.119225    2.258791
    3.600000    2.977001    2.483948    2.719765
    3.700000    3.659994    3.055265    2.956171
    3.800000    4.296967    3.748041    3.332925
    3.900000    4.617801    4.418806    3.741399
    4.000000    5.255812    4.997715    4.206809
    4.100000    6.047383    5.465922    4.644520
    4.200000    6.187581    5.967145    4.977885
    4.300000    6.213953    6.557759    5.189464
    4.400000    6.279855    7.084105    5.569253
    4.500000    6.355220    6.961040    5.800965
    4.600000    6.437141    6.973535    5.799375
    4.700000    6.499511    7.343683    5.712064
    4.800000    6.497832    7.279066    5.661746
    4.900000    6.544723    6.988849    5.736417
    5.000000    6.648835    6.773546    5.842743
    5.100000    6.445460    6.649142    6.049270
    5.200000    6.353105    6.420948    5.974541
    5.300000    6.132663    6.193047    5.739353
    5.400000    5.659569    5.973225    5.409145
    5.500000    5.220700    5.764112    5.115904
    5.600000    5.013634    5.666780    4.823524
    5.700000    4.890937    5.370462    4.592859
    5.800000    4.600073    5.045320    4.382675
    5.900000    4.239439    4.743399    4.131621
    6.000000    3.883756    4.534257    3.875570
    6.100000    3.837654    4.450506    3.682284
    6.200000    3.800495    4.354423    3.474244
    6.300000    3.586580    4.196009    3.328159
    6.400000    3.438719    3.962349    3.277470
    6.500000    3.520530    3.741398    3.298256
    6.600000    3.536595    3.621295    3.289991
    6.700000    3.454237    3.615143    3.391619
    6.800000    3.354775    3.573525    3.578850
```

### At 300 K, pattern 1, reversed

The least gap on the mesh is 2.3667 eV. VASP printed these diagonal components:

```
  frequency dependent IMAGINARY DIELECTRIC FUNCTION (independent particle, no local field effects) density-density
     E(ev)      X         Y         Z
    2.000000    0.000000    0.000000    0.000000
    2.100000    0.000027    0.000011    0.000004
    2.200000    0.002456    0.001082    0.000530
    2.300000    0.038931    0.015893    0.013082
    2.400000    0.158198    0.045804    0.070132
    2.500000    0.272661    0.045456    0.130103
    2.600000    0.244492    0.054325    0.149294
    2.700000    0.247505    0.149231    0.212248
    2.800000    0.392443    0.337235    0.299210
    2.900000    0.563455    0.530189    0.385592
    3.000000    0.702440    0.788311    0.548806
    3.100000    0.982108    1.354836    0.693047
    3.200000    1.469717    1.863039    0.743905
    3.300000    1.854348    2.110525    0.897933
    3.400000    2.309834    2.325872    1.271864
    3.500000    3.020472    2.827729    1.719116
    3.600000    3.387361    3.575130    2.298565
    3.700000    3.857777    4.251522    2.978238
    3.800000    4.409968    4.687507    3.434226
    3.900000    5.083028    5.130865    3.765011
    4.000000    5.527396    5.867595    4.261846
    4.100000    6.083353    6.617682    4.989598
    4.200000    6.855585    7.086981    5.495465
    4.300000    7.032600    7.490393    5.785535
    4.400000    6.983020    7.732849    6.178639
    4.500000    7.453447    8.126115    6.284634
    4.600000    7.519218    8.385405    6.399014
    4.700000    7.372482    8.682973    6.374805
    4.800000    7.240744    8.584686    6.078606
    4.900000    7.113342    8.049676    5.889571
    5.000000    6.877249    7.436240    5.860976
    5.100000    6.616127    6.955248    5.731756
    5.200000    6.292957    6.540684    5.696730
    5.300000    5.983601    6.245435    5.671911
    5.400000    5.605062    5.951190    5.516376
    5.500000    5.148813    5.523280    5.311306
    5.600000    4.761545    4.956618    5.114896
    5.700000    4.442015    4.670532    4.865469
    5.800000    4.202366    4.443824    4.411247
    5.900000    3.933302    4.198687    4.125130
    6.000000    3.841843    3.953433    4.062086
    6.100000    3.599995    3.704228    4.056564
    6.200000    3.514863    3.515467    3.860285
    6.300000    3.500655    3.422309    3.713946
    6.400000    3.456355    3.369318    3.640793
    6.500000    3.364215    3.342648    3.563024
    6.600000    3.310364    3.271682    3.500849
    6.700000    3.299213    3.219554    3.463293
    6.800000    3.294225    3.204817    3.594743
```

### At 300 K, pattern 2, forward

The least gap on the mesh is 2.5110 eV. VASP printed these diagonal components:

```
  frequency dependent IMAGINARY DIELECTRIC FUNCTION (independent particle, no local field effects) density-density
     E(ev)      X         Y         Z
    2.000000    0.000000    0.000000    0.000000
    2.100000    0.000000    0.000000    0.000000
    2.200000    0.000000    0.000002    0.000002
    2.300000    0.000073    0.000481    0.000392
    2.400000    0.003137    0.018718    0.016869
    2.500000    0.027579    0.131368    0.131019
    2.600000    0.072469    0.223763    0.225559
    2.700000    0.144502    0.299535    0.272606
    2.800000    0.342667    0.567125    0.647777
    2.900000    0.514837    0.806610    0.841284
    3.000000    0.721965    0.941526    0.938013
    3.100000    1.009521    1.304926    1.188169
    3.200000    1.314656    1.798030    1.479662
    3.300000    1.650550    1.989270    1.928464
    3.400000    2.041363    2.365711    2.453341
    3.500000    2.576808    2.786517    2.642666
    3.600000    3.151629    3.143430    2.673398
    3.700000    3.685846    3.519721    2.757823
    3.800000    4.241447    3.982979    3.042388
    3.900000    4.849006    4.440122    3.574880
    4.000000    5.340200    4.756975    4.030520
    4.100000    5.919049    5.080605    4.657776
    4.200000    6.457603    5.468291    5.148672
    4.300000    6.651117    5.984135    5.713952
    4.400000    6.655575    6.643627    6.134537
    4.500000    6.765714    7.083226    6.658801
    4.600000    6.899532    7.447716    6.809127
    4.700000    7.244674    7.727239    6.515518
    4.800000    7.413941    7.481113    6.357155
    4.900000    7.236502    7.142031    6.312473
    5.000000    6.845639    6.891350    6.090086
    5.100000    6.441067    6.799037    5.704470
    5.200000    6.134097    6.742801    5.256082
    5.300000    5.804944    6.605044    5.014106
    5.400000    5.373208    6.141145    4.810866
    5.500000    5.157168    5.645073    4.659177
    5.600000    4.871811    5.366953    4.591350
    5.700000    4.530135    5.258185    4.379143
    5.800000    4.189925    4.992722    4.261325
    5.900000    4.030811    4.780137    4.065779
    6.000000    3.873210    4.551337    3.794427
    6.100000    3.713771    4.326268    3.584418
    6.200000    3.616330    4.096305    3.475396
    6.300000    3.516377    3.829727    3.437759
    6.400000    3.366814    3.736535    3.399300
    6.500000    3.358769    3.787175    3.464014
    6.600000    3.516596    3.831815    3.541117
    6.700000    3.528627    3.692506    3.558070
    6.800000    3.482865    3.532652    3.707022
```

### At 300 K, pattern 2, reversed

The least gap on the mesh is 2.4203 eV. VASP printed these diagonal components:

```
  frequency dependent IMAGINARY DIELECTRIC FUNCTION (independent particle, no local field effects) density-density
     E(ev)      X         Y         Z
    2.000000    0.000000    0.000000    0.000000
    2.100000    0.000000    0.000000    0.000000
    2.200000    0.000057    0.000032    0.000049
    2.300000    0.002776    0.001588    0.002201
    2.400000    0.023807    0.013635    0.017131
    2.500000    0.057321    0.034869    0.034220
    2.600000    0.099478    0.061209    0.063471
    2.700000    0.211238    0.114064    0.117541
    2.800000    0.473583    0.276557    0.210419
    2.900000    0.769810    0.443139    0.371746
    3.000000    0.996992    0.645662    0.614309
    3.100000    1.168393    0.924658    0.805797
    3.200000    1.378148    1.312027    0.885626
    3.300000    1.680058    1.778450    1.169321
    3.400000    2.239817    2.247481    1.596618
    3.500000    2.695436    2.646126    2.190462
    3.600000    3.023363    3.031044    2.665532
    3.700000    3.610332    3.506110    2.860853
    3.800000    4.304253    4.003004    3.080877
    3.900000    4.964227    4.700778    3.415733
    4.000000    5.556190    5.302313    4.014758
    4.100000    5.623838    5.913276    4.521770
    4.200000    5.732022    6.414826    4.862797
    4.300000    5.999622    6.779663    5.262125
    4.400000    6.299165    7.058261    5.717485
    4.500000    6.812779    7.470487    5.959126
    4.600000    7.390174    8.018900    5.998228
    4.700000    7.253311    8.235284    5.997336
    4.800000    6.923511    8.014949    6.015509
    4.900000    6.905436    7.863163    6.166843
    5.000000    6.804245    7.704910    6.236784
    5.100000    6.734214    7.611836    5.906022
    5.200000    6.743134    7.194519    5.592422
    5.300000    6.735436    6.583877    5.386851
    5.400000    6.378062    6.365558    5.281442
    5.500000    5.677462    6.243814    5.110610
    5.600000    4.970604    5.727512    4.743450
    5.700000    4.515344    5.158419    4.398100
    5.800000    4.285747    4.789809    4.196405
    5.900000    4.008652    4.462859    4.041343
    6.000000    3.793700    4.149840    3.928173
    6.100000    3.450516    3.844306    3.781278
    6.200000    3.297613    3.642487    3.689402
    6.300000    3.335720    3.497699    3.737147
    6.400000    3.353653    3.442548    3.810809
    6.500000    3.404307    3.397898    3.689567
    6.600000    3.392323    3.236000    3.576118
    6.700000    3.342173    3.169809    3.491688
    6.800000    3.349932    3.179765    3.409274
```

### The onset and the weight

VASP's data file has the same curves more finely. Averaged over the three directions, over steps of 0.02 eV, and over each pair of arrangements, they are:

```
E (eV), at rest, pattern 1, pattern 2
2.14 0.0000 0.0001 0.0000
2.16 0.0000 0.0002 0.0000
2.18 0.0000 0.0004 0.0000
2.20 0.0000 0.0008 0.0000
2.22 0.0000 0.0016 0.0001
2.24 0.0000 0.0031 0.0001
2.26 0.0000 0.0055 0.0003
2.28 0.0000 0.0091 0.0006
2.30 0.0000 0.0141 0.0013
2.32 0.0000 0.0208 0.0023
2.34 0.0000 0.0289 0.0040
2.36 0.0000 0.0384 0.0066
2.38 0.0000 0.0488 0.0104
2.40 0.0000 0.0596 0.0156
2.42 0.0000 0.0704 0.0227
2.44 0.0000 0.0807 0.0318
2.46 0.0000 0.0901 0.0428
2.48 0.0000 0.0980 0.0556
2.50 0.0000 0.1043 0.0694
2.52 0.0000 0.1088 0.0834
2.54 0.0000 0.1117 0.0964
2.56 0.0000 0.1138 0.1077
2.58 0.0000 0.1162 0.1168
2.60 0.0000 0.1201 0.1243
2.62 0.0000 0.1268 0.1312
2.64 0.0001 0.1373 0.1395
2.66 0.0004 0.1518 0.1513
2.68 0.0009 0.1704 0.1688
2.70 0.0021 0.1927 0.1938
2.72 0.0044 0.2187 0.2270
2.74 0.0086 0.2478 0.2681
2.76 0.0155 0.2798 0.3157
2.78 0.0261 0.3143 0.3672
2.80 0.0409 0.3506 0.4196
2.82 0.0596 0.3882 0.4697
2.84 0.0810 0.4261 0.5155
2.86 0.1030 0.4637 0.5560
2.88 0.1230 0.5005 0.5917
2.90 0.1384 0.5363 0.6245
2.92 0.1478 0.5710 0.6566
2.94 0.1511 0.6049 0.6900
2.96 0.1494 0.6386 0.7264
2.98 0.1451 0.6726 0.7664
3.00 0.1411 0.7077 0.8099
3.02 0.1404 0.7449 0.8567
3.04 0.1457 0.7854 0.9061
3.06 0.1598 0.8303 0.9577
3.08 0.1846 0.8800 1.0114
3.10 0.2213 0.9342 1.0670
3.12 0.2701 0.9913 1.1244
3.14 0.3299 1.0493 1.1830
3.16 0.3990 1.1058 1.2423
3.18 0.4748 1.1600 1.3017
3.20 0.5544 1.2119 1.3614
3.22 0.6347 1.2631 1.4221
3.24 0.7123 1.3156 1.4850
3.26 0.7845 1.3716 1.5514
3.28 0.8495 1.4322 1.6228
3.30 0.9080 1.4977 1.6997
3.32 0.9626 1.5674 1.7825
3.34 1.0178 1.6406 1.8709
3.36 1.0781 1.7170 1.9640
3.38 1.1466 1.7970 2.0602
3.40 1.2244 1.8822 2.1573
3.42 1.3100 1.9737 2.2529
3.44 1.4014 2.0724 2.3447
3.46 1.4962 2.1776 2.4315
3.48 1.5931 2.2873 2.5128
3.50 1.6923 2.3982 2.5895
3.52 1.7949 2.5073 2.6629
3.54 1.9026 2.6122 2.7345
3.56 2.0167 2.7126 2.8054
3.58 2.1379 2.8099 2.8764
3.60 2.2662 2.9072 2.9481
3.62 2.4008 3.0076 3.0208
3.64 2.5405 3.1136 3.0945
3.66 2.6834 3.2256 3.1693
3.68 2.8274 3.3420 3.2455
3.70 2.9697 3.4597 3.3236
3.72 3.1078 3.5751 3.4045
3.74 3.2399 3.6856 3.4892
3.76 3.3663 3.7901 3.5791
3.78 3.4888 3.8893 3.6747
3.80 3.6103 3.9848 3.7761
3.82 3.7330 4.0785 3.8825
3.84 3.8566 4.1718 3.9922
3.86 3.9782 4.2659 4.1035
3.88 4.0931 4.3615 4.2146
3.90 4.1971 4.4597 4.3240
3.92 4.2885 4.5614 4.4308
3.94 4.3693 4.6679 4.5349
3.96 4.4449 4.7798 4.6364
3.98 4.5221 4.8973 4.7357
4.00 4.6076 5.0198 4.8334
4.02 4.7059 5.1458 4.9294
4.04 4.8194 5.2735 5.0234
4.06 4.9479 5.4003 5.1146
4.08 5.0897 5.5236 5.2021
4.10 5.2418 5.6409 5.2858
4.12 5.3997 5.7501 5.3661
4.14 5.5580 5.8500 5.4443
4.16 5.7100 5.9404 5.5220
4.18 5.8485 6.0216 5.6006
4.20 5.9675 6.0947 5.6808
4.22 6.0630 6.1607 5.7619
4.24 6.1345 6.2208 5.8425
4.26 6.1858 6.2762 5.9206
4.28 6.2247 6.3282 5.9948
4.30 6.2612 6.3783 6.0649
4.32 6.3051 6.4280 6.1323
4.34 6.3635 6.4786 6.1994
4.36 6.4377 6.5308 6.2687
4.38 6.5221 6.5843 6.3417
4.40 6.6059 6.6378 6.4182
4.42 6.6766 6.6889 6.4967
4.44 6.7251 6.7352 6.5748
4.46 6.7489 6.7744 6.6504
4.48 6.7536 6.8058 6.7226
4.50 6.7510 6.8299 6.7915
4.52 6.7545 6.8488 6.8582
4.54 6.7755 6.8651 6.9230
4.56 6.8204 6.8813 6.9852
4.58 6.8902 6.8991 7.0430
4.60 6.9806 6.9190 7.0933
4.62 7.0841 6.9405 7.1331
4.64 7.1908 6.9616 7.1601
4.66 7.2899 6.9799 7.1733
4.68 7.3710 6.9925 7.1732
4.70 7.4264 6.9970 7.1617
4.72 7.4529 6.9919 7.1415
4.74 7.4524 6.9771 7.1158
4.76 7.4318 6.9539 7.0877
4.78 7.3999 6.9241 7.0600
4.80 7.3644 6.8903 7.0346
4.82 7.3301 6.8547 7.0125
4.84 7.2991 6.8189 6.9934
4.86 7.2719 6.7843 6.9760
4.88 7.2500 6.7515 6.9581
4.90 7.2366 6.7205 6.9374
4.92 7.2350 6.6910 6.9121
4.94 7.2470 6.6622 6.8812
4.96 7.2703 6.6332 6.8450
4.98 7.2985 6.6036 6.8048
5.00 7.3229 6.5732 6.7621
5.02 7.3360 6.5421 6.7183
5.04 7.3342 6.5104 6.6739
5.06 7.3184 6.4777 6.6286
5.08 7.2929 6.4436 6.5817
5.10 7.2616 6.4077 6.5326
5.12 7.2261 6.3701 6.4816
5.14 7.1839 6.3313 6.4295
5.16 7.1302 6.2919 6.3774
5.18 7.0613 6.2525 6.3266
5.20 6.9773 6.2131 6.2772
5.22 6.8838 6.1734 6.2289
5.24 6.7907 6.1325 6.1803
5.26 6.7087 6.0895 6.1300
5.28 6.6453 6.0435 6.0772
5.30 6.6027 5.9941 6.0216
5.32 6.5766 5.9406 5.9636
5.34 6.5584 5.8829 5.9042
5.36 6.5371 5.8207 5.8443
5.38 6.5027 5.7546 5.7846
5.40 6.4474 5.6857 5.7251
5.42 6.3678 5.6155 5.6656
5.44 6.2640 5.5456 5.6056
5.46 6.1400 5.4774 5.5444
5.48 6.0022 5.4113 5.4812
5.50 5.8580 5.3475 5.4154
5.52 5.7141 5.2855 5.3462
5.54 5.5759 5.2251 5.2738
5.56 5.4471 5.1666 5.1988
5.58 5.3294 5.1102 5.1221
5.60 5.2234 5.0563 5.0454
5.62 5.1286 5.0049 4.9702
5.64 5.0434 4.9552 4.8981
5.66 4.9656 4.9063 4.8299
5.68 4.8920 4.8566 4.7661
5.70 4.8188 4.8052 4.7068
5.72 4.7427 4.7513 4.6513
5.74 4.6616 4.6946 4.5990
5.76 4.5749 4.6356 4.5489
5.78 4.4840 4.5752 4.5002
5.80 4.3912 4.5143 4.4527
5.82 4.2995 4.4537 4.4063
5.84 4.2117 4.3943 4.3610
5.86 4.1304 4.3366 4.3169
5.88 4.0576 4.2813 4.2739
5.90 3.9946 4.2288 4.2316
5.92 3.9417 4.1799 4.1896
5.94 3.8982 4.1350 4.1474
5.96 3.8618 4.0944 4.1044
5.98 3.8296 4.0580 4.0604
6.00 3.7988 4.0254 4.0150
6.02 3.7670 3.9957 3.9684
6.04 3.7338 3.9681 3.9208
6.06 3.7002 3.9416 3.8732
6.08 3.6684 3.9152 3.8270
6.10 3.6406 3.8885 3.7837
6.12 3.6183 3.8613 3.7446
6.14 3.6010 3.8338 3.7107
6.16 3.5867 3.8065 3.6818
6.18 3.5723 3.7797 3.6574
6.20 3.5542 3.7533 3.6364
6.22 3.5297 3.7274 3.6180
6.24 3.4972 3.7015 3.6012
6.26 3.4562 3.6757 3.5859
6.28 3.4083 3.6499 3.5719
6.30 3.3560 3.6247 3.5592
6.32 3.3033 3.6006 3.5478
6.34 3.2547 3.5781 3.5379
6.36 3.2147 3.5578 3.5296
6.38 3.1863 3.5399 3.5231
6.40 3.1711 3.5243 3.5184
6.42 3.1681 3.5110 3.5155
6.44 3.1751 3.4998 3.5143
6.46 3.1885 3.4899 3.5143
6.48 3.2050 3.4808 3.5153
6.50 3.2217 3.4716 3.5170
6.52 3.2359 3.4619 3.5188
6.54 3.2455 3.4514 3.5204
6.56 3.2486 3.4406 3.5208
6.58 3.2441 3.4305 3.5194
6.60 3.2326 3.4219 3.5155
6.62 3.2161 3.4157 3.5088
6.64 3.1979 3.4117 3.4996
6.66 3.1818 3.4094 3.4884
6.68 3.1706 3.4081 3.4761
6.70 3.1654 3.4072 3.4639
6.72 3.1652 3.4071 3.4530
6.74 3.1677 3.4086 3.4445
6.76 3.1704 3.4131 3.4398
6.78 3.1716 3.4215 3.4394
6.80 3.1712 3.4336 3.4439
6.82 3.1700 3.4483 3.4529
```

Each is summed from zero, a row standing for 0.01 eV on either side, and the table gives the photon energy by which the area reaches each value. Areas are used since the mesh leaves spikes in the curve itself.

| Area under ε₂ from zero (eV) | Reached at rest by (eV) | At 300 K, pattern 1 (eV) | At 300 K, pattern 2 (eV) | Shift (meV) |
| --- | --- | --- | --- | --- |
| 0.01 | 2.895 | 2.476 | 2.561 | −377 ± 42 |
| 0.03 | 3.033 | 2.649 | 2.702 | −357 ± 26 |
| 0.1 | 3.234 | 2.881 | 2.880 | −354 ± 1 |
| 0.3 | 3.432 | 3.147 | 3.121 | −298 ± 13 |
| 1 | 3.744 | 3.549 | 3.507 | −216 ± 21 |
| 3 | 4.187 | 4.052 | 4.043 | −140 ± 4 |

The area in each window, in eV, shows how the motion changes the absorption there.

| Window (eV) | At rest | At 300 K |
| --- | --- | --- |
| 2.0 to 2.5 | 0.0000 | 0.0085 ± 0.0039 |
| 2.5 to 3.0 | 0.0254 | 0.1692 ± 0.0098 |
| 3.0 to 3.5 | 0.3783 | 0.7511 ± 0.0463 |
| 3.5 to 4.0 | 1.6197 | 1.8295 ± 0.0220 |
| 4.0 to 4.5 | 2.9795 | 2.9996 ± 0.0722 |
| 4.5 to 5.0 | 3.6032 | 3.4648 ± 0.0400 |
| 5.0 to 5.5 | 3.3948 | 3.0464 ± 0.0190 |
| 5.5 to 6.0 | 2.3209 | 2.3211 ± 0.0068 |
| 6.0 to 6.5 | 1.7213 | 1.8388 ± 0.0143 |

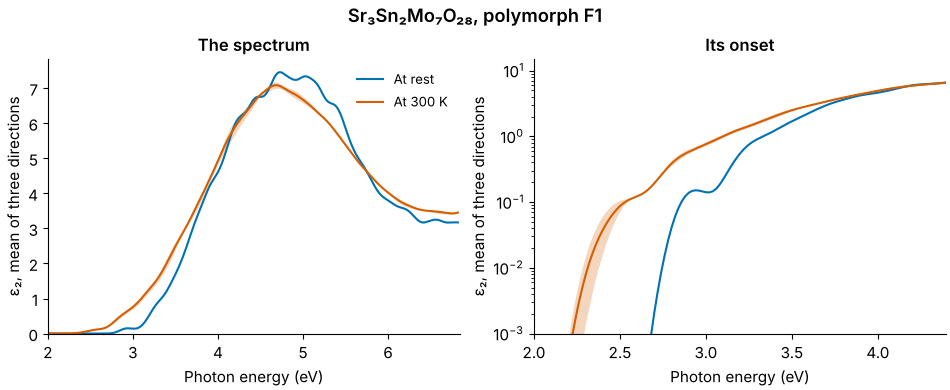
The imaginary part of the permittivity in a supercell of 120 atoms, at rest and displaced as at 300 K, on a linear and a logarithmic scale. The shading spans the two pairs of arrangements. Both curves have the same Gaussian smearing of 0.1 eV.

### Limits

The mesh's least gap at rest is 2.84 eV, against 2.80 eV at the wave vectors where the gap's shift is followed. A mesh this coarse can leave false peaks in either curve, and no finer one was tried.

The smallest areas can follow the smearing's tail and each arrangement's outermost levels, whose least gaps on the mesh are 2.39, 2.37, 2.51 and 2.42 eV. Those depend on the supercell's size, so these shifts aren't the gap's.

Electrons and holes don't interact, the gap is that of r²SCAN+rVV10, and spin–orbit coupling, thermal expansion and polar waves longer than the supercell are left out.

The bars are half the difference between two pairs of arrangements, and at least one in the last digit. They cover sampling alone, and two pairs can agree by chance.

The displacements are those of PET-MAD's harmonic phonons, and DFT's restoring work on them is 1.06 times the harmonic one.

### Wall time and hardware

VASP, r²SCAN+rVV10, self-consistent density and optical spectrum of a supercell of 120 atoms: 64 min of wall time in one run, on 60 virtual x86-64 CPUs of shared hosts, with one rank on each or on every other one
VASP, r²SCAN+rVV10, self-consistent density and optical spectrum of a supercell of 120 atoms: a median of 140 min of wall time each (123 to 148 over 4 runs, to the nearest minute), on 16 virtual x86-64 CPUs of shared hosts
